# Growing a film: the amorphous limit and substrates: Cs16ScGaFeCoH28, polymorph F2

The nominal charges in Cs16ScGaFeCoH28 are Cs +1, Sc +3, Ga +3, Fe +3, Co +3 and H -1.

Five copies of S1, of 96 atoms each, were melted in the learned potential at 2000 K, which is superheated and no melting point, and held there for 8 ps. Each liquid was relaxed as it stood, and also cooled from 1500 to 400 K at 34.4 K/ps and then relaxed.

To melt it, the crystal was expanded and heated in steps. The slowest element's mean square displacement in each step, as the median of the five, and then in each held liquid over its second half:
```
1200 K  0.54 Å²
1600 K  1.34 Å²
2000 K  4.73 Å²
in the liquids: 3.2 6.1 4.1 9.8 13.0 Å²
```

Energies in meV/atom at 0 K. Strongest Bragg peak (S1 has 0.24; above 0.5 not counted as a glass, a test that a recrystallised sample would pass here). Share of the nominal anions bonded to another one.
```
melt  quench   E - E(S1)  V/V(S1)  Bragg peak  paired anions
   1  at once      +90.2     1.07        0.24           0.21
   2  at once      +95.1     1.11        0.15           0.25
   3  at once      +59.2     1.08        0.11           0.11
   4  at once      +76.2     1.09        0.17           0.18
   5  at once      +73.1     1.12        0.17           0.18
   1  cooled      +105.7     1.15        0.14           0.25
   2  cooled       +76.7     1.20        0.13           0.21
   3  cooled       +45.6     1.08        0.18           0.11
   4  cooled       +84.6     1.11        0.15           0.21
   5  cooled       +62.9     1.12        0.15           0.14
at once: 5 glasses, lowest +59.2, mean +78.8, standard deviation 14.3
cooled: 5 glasses, lowest +45.6, mean +75.1, standard deviation 22.6
```

The samples are small and were cooled in picoseconds, so a real amorphous film would lie lower, and the limit is an upper bound. The standard deviation is between melts, and leaves out the error of the potential. Only lattices were compared, with nothing calculated of the interface or of reactions at it. Matches in large cells often arise by chance. The glasses have more bonds between anions than the crystal, so they aren't quite the same compound in another arrangement. The potential's own check rates its energies of these glasses as unusually uncertain.

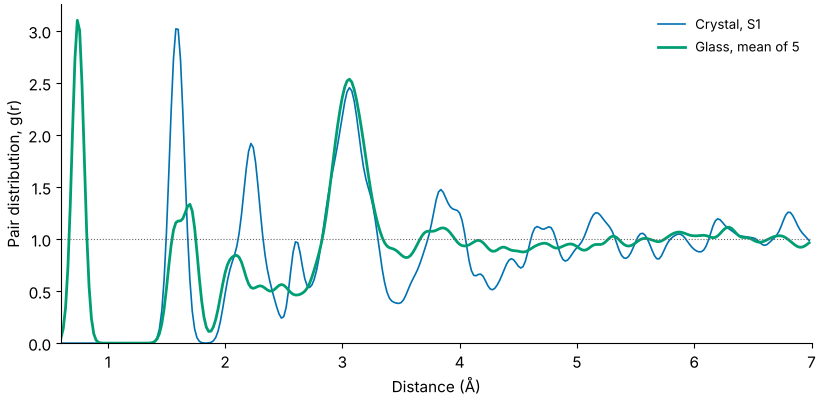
The pair distribution of all atoms in S1 and in the cooled glasses, broadened by 0.05 Å.

Each close polymorph's matches follow. Planes are indexed in the conventional cell on the first line, and a positive strain stretches the film.

```
F2: P1, a b c 9.902 11.521 11.872, angles 62.3 77.8 70.4, from DFT, at this ordering's positions with shared sites taken as one
substrate  face        film plane  cells, film:substrate  area (Å²)  film's strains (%)
Cu         (1 1 1)     (0 0 1)                      1:20      109.8  +2.04 +0.13
LiF        (0 0 1)     (0 0 1)                      1:14      110.7  +2.44 +0.58
substrates that match: 2 of 29
```

```
F1: P1, a b c 10.902 11.145 11.328, angles 109.5 117.5 97.7, from DFT, at this ordering's positions with shared sites taken as one
substrate  face        film plane  cells, film:substrate  area (Å²)  film's strains (%)
MgF2       (1 1 0)     (1 0 0)                       1:6      118.1  +0.68 -1.40
substrates that match: 1 of 29
```

```
F3: P1, a b c 10.343 10.400 11.738, angles 64.0 81.0 70.9, from DFT, at this ordering's positions with shared sites taken as one
substrate  face        film plane  cells, film:substrate  area (Å²)  film's strains (%)
MgO        (1 1 0)     (0 0 1)                       1:8       99.2  -0.80 -1.66
InP        (1 1 0)     (0 0 1)                       1:4       98.0  -1.37 -2.23
LaAlO3     (0 1 -1 2)  (1 0 0)                       1:4      114.4  +2.80 +1.33
substrates that match: 3 of 29
```

```
S47: P1, a b c 6.272 12.115 14.605, angles 82.0 87.9 81.8, from DFT
substrates that match: 0 of 29
```

```
S57: P1, a b c 9.760 11.188 11.294, angles 63.7 81.9 84.6, from DFT
substrates that match: 0 of 29
```

```
S34: P1, a b c 8.171 12.319 13.029, angles 114.3 96.6 105.7, from DFT
substrate  face        film plane  cells, film:substrate  area (Å²)  film's strains (%)
SiC        (0 0 0 1)   (0 1 -1)                     1:13      106.4  +2.40 -1.38
substrates that match: 1 of 29
```

```
S29: P1, a b c 8.238 12.261 13.027, angles 114.4 96.8 105.5, from DFT
substrate  face        film plane  cells, film:substrate  area (Å²)  film's strains (%)
SiC        (0 0 0 1)   (0 1 -1)                     1:13      106.4  +2.72 -2.12
substrates that match: 1 of 29
```

```
S583: P1, a b c 10.291 10.547 11.823, angles 82.5 64.3 71.7, from DFT
substrates that match: 0 of 29
```

```
S558: P1, a b c 10.257 10.583 11.812, angles 81.2 64.6 71.4, from DFT
substrates that match: 0 of 29
```

```
S46: P1, a b c 8.388 10.625 12.501, angles 81.6 88.2 87.6, from DFT
substrate  face        film plane  cells, film:substrate  area (Å²)  film's strains (%)
MgO        (0 0 1)     (0 1 0)                      1:12      105.2  +1.83 -1.46
InP        (0 0 1)     (0 1 0)                       1:6      104.0  +1.24 -2.03
substrates that match: 2 of 29
```

```
S733: P1, a b c 10.272 10.531 11.894, angles 82.4 65.1 69.2, from DFT
substrate  face        film plane  cells, film:substrate  area (Å²)  film's strains (%)
MgO        (1 1 0)     (0 0 1)                       1:8       99.2  +0.78 -2.75
substrates that match: 1 of 29
```

Those substrates' conventional cells, in Å, as relaxed in r²SCAN+rVV10:
```
Cu       Fm-3m     3.561 3.561 3.561
LiF      Fm-3m     3.977 3.977 3.977
MgF2     P4_2/mnm  4.595 4.595 3.030
MgO      Fm-3m     4.187 4.187 4.187
InP      F-43m     5.887 5.887 5.887
LaAlO3   R-3c      5.351 5.351 13.075
SiC      P6_3mc    3.074 3.074 10.063
```
